# Surface energies, cleavage and equilibrium shape: Na3Li3In3Ga3Cu4C4, polymorph S1

The nominal charges in Na3Li3In3Ga3Cu4C4 are Na +1, Li +1, In +1, Ga +1, Cu +1 and C -4.

## Set-up

The slabs are cut from polymorph S1, as DFT left it. Miller indices refer to the conventional P1 cell with a = 6.302, b = 9.293 and c = 17.653 Å, α = 92.2°, β = 97.0° and γ = 101.7°.

A face's energy γ is what it costs to make a unit of its area, found from a slab with two faces: γ = (E_slab − N e_crystal)/2A, where the slab has N atoms and A is the area of one side. It sets which faces a crystal shows, where it cleaves, and how much small particles or thin films pay for their surface.

The many faces and cuts are ranked first in PET-MAD, an open machine-learned potential trained on r²SCAN, with the D3 dispersion correction added. The faces tried are the lattice's densest planes and those whose planes of atoms lie furthest apart. Each is cut between every two planes of atoms, through a plane whose atoms can be shared between the two sides, and along the path that breaks the weakest bonds, which needn't be flat. Every slab has the crystal's own composition. The lowest cuts are relaxed with their middle held, first in their own symmetry and then after a random shake of 0.1 Å.

## The ranking in PET-MAD

| Face | Spacing of lattice planes (Å) | Widest empty space between planes of atoms (Å) | Faces of its kind, with their opposites |
| --- | --- | --- | --- |
| (001) | 17.48 | 1.77 | 2 |
| (010) | 9.08 | 0.60 | 2 |
| (0 1 −1) | 8.28 | 0.51 | 2 |
| (011) | 7.85 | 0.61 | 2 |
| (0 1 −2) | 6.51 | 0.87 | 2 |
| (100) | 6.12 | 0.44 | 2 |
| (012) | 6.10 | 0.36 | 2 |
| (1 0 −1) | 6.03 | 0.43 | 2 |
| (1 −1 0) | 5.65 | 0.27 | 2 |
| (101) | 5.55 | 0.41 | 2 |
| (1 −2 0) | 4.08 | 0.81 | 2 |
| (1 −1 2) | 4.58 | 0.61 | 2 |

For the cuts that were relaxed the program returned the following, with energies in J/m². Each relaxation has at most 90 steps, and a shake is kept only if it gains over 0.02 J/m² and 4%. A result is rejected if an atom moves over 3 Å, atoms come too close, the slab swells by 2.4 Å or its surface energy falls below −0.03 J/m², which may also drop a real reconstruction. Broken bonds are counted for one surface cell, whose area is given. A bond's cutoff is put in the widest gap among that pair's distances in the crystal, between 1.15 and 1.4 times the shortest, which gives 1.59 Å for C–C, 3.26 Å for Cu–Cu, 3.26 Å for Cu–Ga, 3.43 Å for Cu–In, 3.29 Å for Ga–Ga, 3.61 Å for Ga–In, 3.76 Å for In–In, 2.67 Å for Li–C and 3.08 Å for Na–C.

| Face | Atoms | Area (Å²) | Like sides | Broken bonds | Largest move (Å) | As cut | Relaxed | Shaken |
| --- | --- | --- | --- | --- | --- | --- | --- | --- |
| (001) | 60 | 57.3 | no | 6 Na–C | 0.50 | 0.431 | 0.382 | 0.382 |
| (001) | 120 | 114.7 | no | 8 Na–C | 0.51 | 0.588 | 0.538 | 0.536 |
| (001) | 120 | 114.7 | no | 8 Na–C | 0.55 | 0.609 | 0.551 | 0.551 |
| (001) | 120 | 114.7 | no | 8 Na–C | 0.58 | 0.608 | 0.552 | 0.552 |
| (0 1 −1) | 120 | 121.0 | no | 5 Na–C, 4 Cu–Cu, 4 Cu–Ga, 5 Cu–In, 5 Li–C, 6 Ga–In, 4 In–In, 1 Ga–Ga | 1.68 | 0.997 | 0.783 | 0.782 |
| (0 1 −2) | 120 | 153.9 | no | 6 Ga–In, 6 Cu–In, 4 In–In, 1 Ga–Ga, 4 Cu–Ga, 3 Cu–Cu, 6 Li–C, 6 Na–C | 1.02 | 0.968 | 0.800 | 0.800 |
| (1 −2 0) | 180 | 246.0 | no | 9 Li–C, 9 Na–C, 6 In–In, 9 Ga–In, 6 Cu–In, 3 Ga–Ga, 13 Cu–Ga, 9 Cu–Cu | 1.50 | 0.940 | 0.805 | 0.805 |
| (1 −2 0) | 180 | 246.0 | no | 10 Na–C, 10 Li–C, 4 In–In, 7 Cu–In, 11 Ga–In, 11 Cu–Ga, 2 Ga–Ga, 11 Cu–Cu | 1.52 | 0.954 | 0.814 | 0.814 |
| (0 1 −2) | 120 | 153.9 | no | 6 Ga–In, 9 Cu–Ga, 2 Ga–Ga, 9 Cu–Cu, 2 Cu–In, 8 Na–C, 5 Li–C, 1 In–In | 1.79 | 0.985 | 0.820 | 0.820 |
| (0 1 −1) | 120 | 121.0 | no | 5 Li–C, 7 Cu–Ga, 6 Cu–Cu, 5 Cu–In, 4 Na–C, 1 In–In, 5 Ga–In | 2.05 | 1.008 | 0.825 | 0.825 |
| (001) | 60 | 57.3 | no | none | 0.38 | 0.875 | 0.832 | 0.832 |
| (1 0 −1) | 120 | 166.3 | no | 6 Li–C, 9 Na–C, 3 Ga–Ga, 8 Cu–Ga, 7 Ga–In, 7 Cu–In, 2 In–In, 5 Cu–Cu | 1.40 | 1.077 | 0.834 | 0.834 |
| (012) | 120 | 164.3 | no | 2 Ga–Ga, 5 Cu–Ga, 7 Ga–In, 1 In–In, 10 Cu–In, 6 Cu–Cu, 10 Na–C, 3 Li–C | 1.42 | 1.015 | 0.843 | 0.842 |
| (010) | 120 | 220.8 | no | 12 Na–C, 7 Li–C, 10 Cu–In, 8 In–In, 10 Ga–In, 8 Cu–Cu, 8 Cu–Ga | 2.30 | 1.052 | 0.844 | 0.844 |
| (012) | 120 | 164.3 | no | 3 Ga–In, 1 Ga–Ga, 5 Cu–In, 4 In–In, 9 Cu–Ga, 7 Cu–Cu, 5 Li–C, 7 Na–C | 1.33 | 1.016 | 0.847 | 0.831 |
| (011) | 120 | 127.7 | no | 7 Cu–Ga, 4 Cu–In, 3 Cu–Cu, 2 Ga–Ga, 5 Ga–In, 4 Li–C, 1 In–In, 5 Na–C | 0.85 | 1.039 | 0.862 | 0.862 |
| (011) | 120 | 127.7 | no | 8 Li–C, 1 Na–C, 6 Ga–In, 1 In–In, 8 Cu–In, 4 Cu–Cu, 4 Cu–Ga, 2 Ga–Ga | 0.98 | 0.983 | 0.865 | 0.865 |
| (101) | 120 | 180.7 | no | 7 Na–C, 8 Li–C, 9 Ga–In, 8 Cu–Ga, 8 Cu–In, 5 Cu–Cu, 4 In–In | 1.38 | 1.035 | 0.870 | 0.870 |
| (1 −1 2) | 120 | 219.1 | no | 11 Na–C, 9 Ga–In, 4 In–In, 11 Cu–In, 9 Li–C, 1 Ga–Ga, 10 Cu–Ga, 8 Cu–Cu | 1.27 | 1.048 | 0.870 | 0.870 |
| (1 0 −1) | 120 | 166.3 | no | 9 Na–C, 11 Cu–Ga, 8 Ga–In, 6 Li–C, 7 Cu–In, 2 In–In, 5 Cu–Cu | 1.85 | 1.086 | 0.882 (cut to 40 steps, as more were rejected) | rejected |
| (100) | 120 | 163.9 | no | 8 Li–C, 8 Na–C, 7 Cu–In, 5 Cu–Cu, 8 Cu–Ga, 7 Ga–In, 6 In–In | 2.26 | 1.188 | 0.886 | 0.883 |
| (1 0 −1) | 120 | 166.3 | no | 10 Na–C, 6 Li–C, 3 Ga–Ga, 8 Cu–Ga, 7 Ga–In, 7 Cu–In, 2 In–In, 5 Cu–Cu | 1.37 | 1.124 | 0.889 | 0.889 |
| (010) | 60 | 110.4 | no | 2 Li–C, 6 Na–C, 5 Cu–In, 4 In–In, 5 Ga–In, 4 Cu–Cu, 4 Cu–Ga | 1.11 | 1.066 | 0.898 | 0.898 |
| (010) | 60 | 110.4 | no | 3 Li–C, 6 Na–C, 7 Ga–In, 1 Ga–Ga, 4 Cu–In, 1 In–In, 5 Cu–Ga, 3 Cu–Cu | 1.70 | 1.102 | 0.901 | 0.901 |
| (100) | 120 | 163.9 | no | 5 Na–C, 8 Li–C, 7 Ga–In, 7 Cu–In, 2 In–In, 8 Cu–Ga, 5 Cu–Cu, 3 Ga–Ga | 1.61 | 1.119 | 0.904 | 0.904 |
| (100) | 120 | 163.9 | no | 10 Na–C, 6 Li–C, 7 Ga–In, 6 Cu–In, 7 In–In, 5 Cu–Cu, 8 Cu–Ga | 2.04 | 1.127 | 0.905 | 0.881 |
| (1 −1 0) | 120 | 177.5 | no | 9 Cu–Ga, 7 Ga–In, 1 Ga–Ga, 8 Cu–In, 5 In–In, 8 Li–C, 8 Na–C, 8 Cu–Cu | 2.20 | 1.138 | 0.907 (cut to 40 steps, as more were rejected) | rejected |
| (010) | 60 | 110.4 | no | 2 Ga–In, 4 In–In, 6 Cu–In, 2 Li–C, 5 Cu–Ga, 1 Ga–Ga, 6 Na–C, 4 Cu–Cu | 0.97 | 1.073 | 0.912 | 0.912 |
| (1 −1 2) | 120 | 219.1 | no | 9 Cu–Ga, 9 Cu–In, 7 Cu–Cu, 1 Ga–Ga, 10 Ga–In, 4 In–In, 10 Na–C, 9 Li–C | 1.17 | 1.083 | 0.916 | 0.916 |
| (101) | 120 | 180.7 | no | 9 Li–C, 8 Na–C, 12 Cu–In, 7 Ga–In, 2 In–In, 5 Cu–Cu, 9 Cu–Ga, 3 Ga–Ga | 1.86 | 1.132 | 0.917 | 0.916 |
| (1 −1 0) | 120 | 177.5 | no | 10 Cu–Ga, 9 Cu–Cu, 6 Cu–In, 6 Li–C, 9 Na–C, 7 Ga–In, 4 Ga–Ga, 3 In–In | 1.79 | 1.135 | 0.918 | 0.918 |
| (1 −1 0) | 120 | 177.5 | no | 8 Cu–In, 3 In–In, 9 Ga–In, 7 Cu–Cu, 9 Cu–Ga, 7 Li–C, 1 Ga–Ga, 8 Na–C | 1.37 | 1.125 | 0.933 | 0.933 |
| (100) | 120 | 163.9 | no | 10 Na–C, 6 Li–C, 7 Ga–In, 6 Cu–In, 7 In–In, 5 Cu–Cu, 8 Cu–Ga | 2.54 | 1.217 | 0.948 (cut to 40 steps, as more were rejected) | rejected |
| (011) | 120 | 127.7 | no | 5 Cu–Ga, 4 Cu–In, 3 Cu–Cu, 3 Ga–Ga, 5 Ga–In, 2 Li–C, 1 In–In, 6 Na–C | 1.75 | 1.230 | 0.988 | 0.988 |
| (0 1 −2) | 120 | 153.9 | no | 6 Na–C, 6 Ga–In, 6 Cu–In, 4 In–In, 1 Ga–Ga, 4 Cu–Ga, 2 Li–C, 3 Cu–Cu | 2.59 | 1.219 | 1.036 | rejected |
| (1 −1 0) | 120 | 177.5 | no | 9 Na–C, 7 Li–C, 8 Ga–In, 5 In–In, 9 Cu–In, 7 Cu–Cu, 9 Cu–Ga, 1 Ga–Ga | 1.91 | 1.199 | 1.049 (cut to 40 steps, as more were rejected) | rejected |
| (101) | 120 | 180.7 | no | 7 Ga–In, 6 Cu–In, 7 In–In, 8 Cu–Ga, 5 Cu–Cu, 10 Na–C, 6 Li–C | 1.89 | 1.244 | 1.054 (cut to 40 steps, as more were rejected) | rejected |
| (1 −1 2) | 120 | 219.1 | no | 9 Cu–In, 5 In–In, 8 Ga–In, 8 Li–C, 9 Cu–Ga, 7 Cu–Cu, 1 Ga–Ga, 10 Na–C | 1.26 | 1.178 | 1.061 (cut to 40 steps, as more were rejected) | rejected |
| (011) | 120 | 127.7 | no | 7 Ga–In, 1 Ga–Ga, 5 Cu–Ga, 4 Cu–In, 3 Cu–Cu, 3 Li–C, 1 In–In, 6 Na–C | 2.06 | 1.286 | 1.081 | rejected |
| (0 1 −1) | 120 | 121.0 | no | 6 Na–C, 2 Li–C, 4 Cu–Ga, 6 Ga–In, 4 Cu–Cu, 5 Cu–In, 4 In–In | 1.27 | 1.270 | 1.092 (cut to 40 steps, as more were rejected) | 1.092 |
| (101) | 120 | 180.7 | no | 7 Ga–In, 6 Cu–In, 7 In–In, 8 Cu–Ga, 5 Cu–Cu, 10 Na–C, 6 Li–C | 2.49 | 1.323 | 1.094 (cut to 40 steps, as more were rejected) | rejected |
| (1 −1 2) | 120 | 219.1 | no | 8 Cu–In, 3 In–In, 9 Ga–In, 9 Cu–Ga, 7 Cu–Cu, 1 Ga–Ga, 9 Li–C, 7 Na–C | 1.99 | 1.224 | 1.126 | 1.126 |

A face's best cut is its lowest, though a tie within 5% goes to one with like sides, and then to the one with fewest atoms. The whole ranking took 21 minutes on a machine with 16 CPU cores.

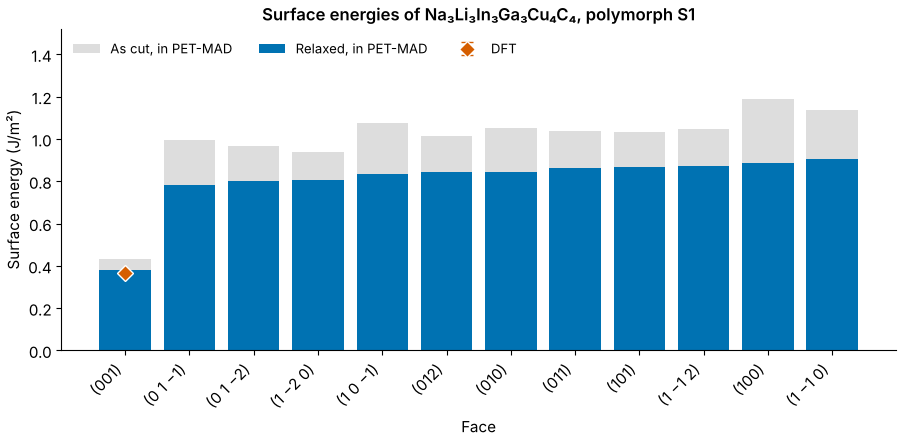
The energy of each face's best cut, before and after relaxing in PET-MAD, and in DFT for the faces that were run there, with their numerical errors where those are larger than the markers.

## The equilibrium shape

By Wulff's construction, the shape of least surface energy for its volume has each face at a distance from the centre in proportion to its γ. A face whose plane lies outside the others' doesn't appear. Where a slab's sides differ, both get their mean energy.

| Face | γ (J/m²) | Share of the area |
| --- | --- | --- |
| (001) | 0.382 | 48% |
| (0 1 −1) | 0.783 | 9% |
| (0 1 −2) | 0.800 | none |
| (1 −2 0) | 0.805 | 12% |
| (1 0 −1) | 0.834 | 13% |
| (012) | 0.843 | none |
| (010) | 0.844 | 7% |
| (011) | 0.862 | 2% |
| (101) | 0.870 | 4% |
| (1 −1 2) | 0.870 | 1% |
| (100) | 0.886 | 2% |
| (1 −1 0) | 0.907 | 2% |

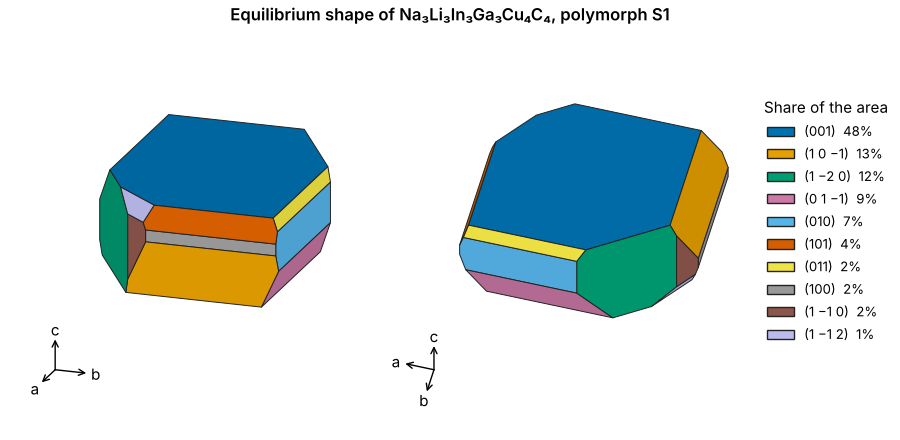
The equilibrium shape by Wulff's construction from PET-MAD's surface energies, seen from two directions. Faces that symmetry makes equal share a colour with their opposites, and the arrows are the cell's edges.

The mean over the area is Σ share × γ = 0.617 J/m², and the faces' spread about it is 36% of that. With the distances in units of γ, the shape has an area of 8.691 and a volume of 1.786, so its shape factor A/V^(2/3) is 5.90, against (36π)^(1/3) = 4.84 for a sphere. The crystal has 16.71 Å³ an atom, so a particle whose volume is that of a cube of side L has a surface energy per atom of 38.48 meV/Å² × 5.90 × 16.71 Å³/L, which is 76 meV for 5 nm, 19 meV for 20 nm and 4 meV for 100 nm.

## Slabs in DFT

The face (001) is calculated in r²SCAN+rVV10, in VASP with a 600 eV cutoff. As it is calculated here, without spin or U, the crystal is a metal, so its levels are smeared by a Gaussian of 0.1 eV, and the energies used are energy(sigma->0). Each run starts from PET-MAD's slab. After each DFT point, the next geometry is the least of PET-MAD's energy with its slope corrected to DFT's forces, within 0.2 Å.

### The (001) face

The slab has 60 atoms in 1 repeat of the crystal, and as cut is 15.7 Å thick between its outermost atoms, with 14.8 Å of vacuum. Its surface cell is 6.302 by 9.293 Å at 101.7°, with an area of 57.35 Å², and its k-mesh is 6×4×1. The cut breaks 6 Na–C bonds in each surface cell. For speed the projectors are applied in real space, here and in the crystal's run. Its two sides differ, so a dipole correction is applied, and the energy is the mean of the two. The 19 atoms nearest the middle are held.

The crystal itself is calculated first, in a cell with the same surface vectors and a 6×4×2 mesh, so that errors of the mesh cancel. VASP printed:

```
  FREE ENERGIE OF THE ION-ELECTRON SYSTEM (eV)
  ---------------------------------------------------
  free  energy   TOTEN  =      -611.69963504 eV

  energy  without entropy=     -611.65230533  energy(sigma->0) =     -611.67597018

 POSITION                                       TOTAL-FORCE (eV/Angst)
 -----------------------------------------------------------------------------------
      0.45009      1.54140     14.60812         0.001746     -0.000720     -0.001595
      2.78718      7.73195     10.92163        -0.014267      0.046769      0.005239
     -0.17462      6.34130     10.69888        -0.029002     -0.008815      0.001971
     -2.01257      7.61884     14.49351        -0.001288      0.002871      0.004831
      3.63988      1.82648     14.66036        -0.013743     -0.014035      0.013783
     -2.50150      4.76712     14.72293        -0.015869     -0.011747     -0.008792
      1.24316      4.29267     11.71676        -0.009604     -0.008798     -0.004498
      0.77377      4.37709     14.44670        -0.001841      0.008696     -0.006154
     -2.03181      4.65264     12.14559        -0.001213     -0.003261     -0.014223
     -1.70367      3.20724     16.05861        -0.233327      0.019802      0.079320
     -0.47791      3.15930     15.82412         0.220927     -0.023019     -0.111148
     -1.30813     -0.37388     12.72515         0.000193     -0.026955     -0.033879
     -1.25473      0.41639     13.69430         0.011358      0.033010      0.023382
      1.31196     -0.31584     15.73296        -0.033709     -0.017504     -0.005287
      2.23372      0.53336     15.79293         0.027445      0.018207     -0.000416
     -0.10578      5.64664     12.71331         0.020913     -0.015752     -0.017136
     -0.88310      5.88798     13.66362        -0.011808      0.009474      0.022376
     -3.44535      6.58733     15.81660        -0.001728      0.005100     -0.012683
      2.00586      5.67290     15.72106         0.020316     -0.000713      0.006096
      2.76580      3.48330     13.17957         0.025738     -0.004516      0.022714
      1.82277      2.65707     13.25300        -0.011152     -0.020865     -0.008209
      0.88866      4.08036      1.02140         0.003926      0.007952      0.013217
     -0.51569      6.10633     16.35251         0.000472      0.020437     -0.010558
      3.66781      1.59873     11.63807         0.009162      0.010964     -0.002525
      0.51037      0.98994     11.67608        -0.016319     -0.003900      0.007152
      2.03894      3.14256     16.59736         0.012649      0.000236      0.009690
      3.87703      1.15589      0.93144        -0.014178     -0.006361      0.003381
     -1.41781      0.06159     16.44806        -0.016440     -0.031338     -0.014818
      1.16147      7.63505     14.02927        -0.001149      0.010852      0.009022
     -1.39681      7.38364      0.88537         0.008924      0.003727      0.011327
      1.24183      4.20199      5.40020         0.001163      0.001553      0.027122
      3.55711      3.32400      7.67844        -0.020900     -0.012001      0.003032
      2.94790      5.62337      6.84724         0.008324      0.003209     -0.005164
      4.05705      1.34050      5.61794        -0.026303     -0.008499     -0.017377
      0.02062      0.41559      6.28028         0.031258     -0.007883     -0.017066
     -0.51289      2.76790      6.75624        -0.007865     -0.012792      0.033280
      1.01614      6.69282      8.34000         0.061810      0.029609      0.027046
     -1.58620      7.10520      5.64828         0.004943     -0.005386     -0.008540
      0.76251      6.53459      5.92880        -0.002468     -0.009207     -0.008691
      2.25425     -0.24427      7.09165         0.012840     -0.011854      0.031422
      3.90433      3.84467      5.20332         0.011490     -0.004123     -0.013672
      1.21621      4.18473      7.98030        -0.013499      0.011927      0.024508
      2.37239      2.54051      3.73421         0.022887     -0.067511     -0.005646
      1.63896      1.88282      8.90798        -0.039356      0.010923     -0.016270
      2.78833      5.91372      4.34611         0.007043      0.026947      0.018110
      1.83976      2.08902      6.34297         0.015209     -0.012101      0.007458
      2.55658      8.03185      6.46255         0.003295      0.023481     -0.050562
     -0.40183      2.61546      4.21426        -0.045422     -0.033287      0.003744
      0.76005      1.25366      2.16173        -0.013902      0.001981      0.029739
      2.42760     -0.38558      9.79306         0.052249     -0.016359     -0.119799
     -0.92479      5.12216      7.11523         0.020849      0.010016     -0.017629
     -0.26418      5.64707      3.68077        -0.030779      0.066698     -0.008155
      4.58967      0.89923      8.50064         0.015018     -0.024331     -0.025252
     -0.76045      3.45586      9.67366        -0.019667      0.002437     -0.050943
      3.92458      4.29079      2.25500         0.039126      0.027821      0.082974
     -1.67180      7.60189      8.46950        -0.010454      0.010853     -0.032461
      0.26662      8.75425      4.24784        -0.014972     -0.011523      0.049622
      3.46195      8.81980      3.73418        -0.001296      0.011520      0.024633
      1.82071      7.05679      1.98176        -0.046879     -0.000513      0.076049
      3.02421      5.27901      9.58792         0.049128     -0.001401     -0.023090
 -----------------------------------------------------------------------------------
    total drift:                               -0.075488     -0.005711      0.092127
```

Its 60 atoms have −611.6760 eV, or −10.19460 eV each, and its largest force is 0.248 eV/Å. Those leftover forces are taken off the slab's, and the work that they do is added back to its energy, so that only the face moves the atoms.

The slab's point 1:

```
       N       E                     dE             d eps       ncg     rms          rms(c)
DAV:   1    -0.609021327017E+03   -0.60902E+03   -0.45748E-05  7770   0.130E-01    0.173E-01
DAV:   2    -0.609021320672E+03    0.63457E-05   -0.48094E-05  7740   0.151E-01    0.137E-01
DAV:   3    -0.609021382439E+03   -0.61768E-04   -0.12585E-04  9840   0.201E-01    0.325E-02
DAV:   4    -0.609021392716E+03   -0.10276E-04   -0.23901E-05  7980   0.874E-02    0.107E-02
DAV:   5    -0.609021393045E+03   -0.32886E-06   -0.15236E-05  7830   0.735E-02
   1 F= -.60902139E+03 E0= -.60899138E+03  d E =-.600235E-01

  FREE ENERGIE OF THE ION-ELECTRON SYSTEM (eV)
  ---------------------------------------------------
  free  energy   TOTEN  =      -609.02139304 eV

  energy  without entropy=     -608.96136958  energy(sigma->0) =     -608.99138131

 dipolmoment           0.000000      0.000000      0.027504 electrons x Angstroem

 POSITION                                       TOTAL-FORCE (eV/Angst)
 -----------------------------------------------------------------------------------
     -0.17462      6.34130     17.22351        -0.016425      0.010210      0.006525
      2.78718      7.73195     17.44626        -0.010406     -0.011495     -0.012065
      1.23552      4.29988     18.23690        -0.007248      0.017909      0.065851
      4.27481      4.66228     18.67723        -0.026207      0.008430      0.064831
      0.77365      4.38820     20.97817         0.008284     -0.025916      0.040160
      4.28359      7.61066     20.95232        -0.013359     -0.003841      0.074377
      0.45392      1.58149     21.10653        -0.006617      0.021673      0.020343
      3.64058      1.86007     21.14834         0.001964      0.032863      0.060647
      3.81632      4.75101     21.27481         0.005288      0.011835      0.013604
     -0.10934      5.65966     19.19960         0.049549     -0.034631     -0.087645
      3.10886      8.73087     19.21306        -0.015773     -0.029411     -0.098879
      2.77685      3.49872     19.66166         0.022491      0.010441     -0.021838
      1.81263      2.69678     19.70388        -0.006137     -0.065138     -0.027344
     -0.87376      5.87226     20.16514        -0.050046      0.022005      0.022790
      5.04760      0.45112     20.15509         0.004844      0.039715     -0.002685
      1.99936      5.67386     22.20714         0.059514      0.102127      0.054577
     -0.58181      8.79490     22.12638         0.064944      0.056257      0.011108
      2.22296      0.54584     22.17221        -0.046676     -0.089547      0.013971
      2.84259      6.59827     22.27965        -0.031090     -0.044529      0.010702
     -0.44807      3.18023     22.33312         0.172839     -0.005995     -0.046913
      4.63017      3.17751     22.58895        -0.230565      0.005001      0.102272
     -1.20916      7.49936      7.70312        -0.004198      0.011651     -0.092711
      3.88449      1.19701      7.95362         0.008084     -0.011808     -0.043435
      0.67699      3.95539      7.71284         0.018501     -0.013682     -0.070205
      3.67285      1.60490     18.16397        -0.007158      0.008005      0.070589
      0.52734      0.99093     18.22251         0.000680      0.006041      0.064776
      1.16499      7.63499     20.54384         0.013015     -0.006574      0.016485
     -0.52814      6.18083     22.87304        -0.012802      0.003986     -0.028709
      4.89481      0.08011     22.85516        -0.019393     -0.004718      0.006477
      2.07796      3.14647     23.16522         0.031545     -0.023245     -0.054762
      3.96380      3.88212     11.72877        -0.012867     -0.006405     -0.008037
      1.23580      4.20462     11.93500         0.001291     -0.011402      0.043301
      4.05560      1.35388     12.12657        -0.025052     -0.009683     -0.022169
      4.71162      7.09123     12.17643         0.008118     -0.018241     -0.024282
      0.76251      6.53459     12.45344        -0.005375      0.030196     -0.058663
      0.02062      0.41559     12.80491         0.027377     -0.012694     -0.021516
     -0.51289      2.76790     13.28088         0.006496     -0.027103      0.104443
      2.94790      5.62337     13.37187        -0.017035     -0.003948     -0.015089
      0.37111      8.85588     13.61628         0.009528      0.000693      0.019099
      3.55711      3.32400     14.20307        -0.037790     -0.020515      0.007876
      1.21621      4.18473     14.50493        -0.004432      0.004513      0.016806
      1.01614      6.69282     14.86464         0.057918      0.029411     -0.007555
      0.78482      1.22458      8.73338        -0.025951      0.017070      0.072290
      2.40276      2.63717     10.26860         0.019674     -0.076868     -0.034687
     -0.38366      2.56812     10.77010        -0.029813     -0.037022     -0.065867
      2.75283      5.88549     10.85450         0.008940      0.083345     -0.056885
      1.83976      2.08902     12.86760         0.007800     -0.022817     -0.021473
      2.55658      8.03185     12.98718        -0.010689      0.014591      0.018326
     -0.92479      5.12216     13.63987         0.048183      0.008237      0.054425
      1.63896      1.88282     15.43261        -0.063092     -0.012454     -0.003940
      0.54445      8.71458     16.31770         0.059291     -0.010074     -0.183905
      1.90027      6.96929      8.31958        -0.039369      0.001118      0.162369
      3.82482      4.43839      8.55676         0.026073     -0.005789      0.134737
     -0.31080      5.60379     10.22399        -0.010717      0.055432     -0.012200
      3.46158      8.73322     10.29245        -0.005225      0.032326      0.000194
      0.28899      8.75048     10.78531        -0.014512     -0.008682      0.031660
      4.63009      7.60189     14.99413         0.005119      0.023134     -0.055857
      4.58967      0.89923     15.02527         0.012079     -0.004065     -0.050705
      3.02421      5.27901     16.11255         0.082357     -0.014547     -0.055276
      5.54144      3.45586     16.19829        -0.035769      0.004625     -0.100314
 -----------------------------------------------------------------------------------
    total drift:                                0.042329      0.004688      0.083243
```

The slab's point 2, which is its lowest:

```
       N       E                     dE             d eps       ncg     rms          rms(c)
DAV:   1    -0.604376018992E+03   -0.60438E+03   -0.59221E+02 12075   0.743E+01    0.420E+00
DAV:   2    -0.608595746698E+03   -0.42197E+01   -0.41547E+01 17490   0.531E+01    0.245E+00
DAV:   3    -0.609022553755E+03   -0.42681E+00   -0.44135E+00 18345   0.122E+01    0.157E+00
DAV:   4    -0.609066710746E+03   -0.44157E-01   -0.60923E-01 18450   0.450E+00    0.147E+00
DAV:   5    -0.609054268897E+03    0.12442E-01   -0.11496E-01 17460   0.236E+00    0.991E-01
DAV:   6    -0.609047748974E+03    0.65199E-02   -0.73933E-02 17310   0.165E+00    0.326E-01
DAV:   7    -0.609051537319E+03   -0.37883E-02   -0.29089E-02 17685   0.774E-01    0.267E-01
DAV:   8    -0.609051178926E+03    0.35839E-03   -0.37186E-03 18405   0.451E-01    0.203E-01
DAV:   9    -0.609051050147E+03    0.12878E-03   -0.15538E-03 17775   0.257E-01    0.156E-01
DAV:  10    -0.609051213243E+03   -0.16310E-03   -0.66830E-04 17070   0.173E-01    0.838E-02
DAV:  11    -0.609051249719E+03   -0.36476E-04   -0.26320E-04 16125   0.103E-01    0.392E-02
DAV:  12    -0.609051281584E+03   -0.31865E-04   -0.12414E-04 12405   0.717E-02    0.243E-02
DAV:  13    -0.609051306714E+03   -0.25130E-04   -0.52522E-05  9735   0.591E-02    0.179E-02
DAV:  14    -0.609051372929E+03   -0.66215E-04   -0.45033E-05  9135   0.531E-02    0.105E-02
DAV:  15    -0.609051432362E+03   -0.59433E-04   -0.43570E-05  8970   0.523E-02    0.752E-03
DAV:  16    -0.609051494639E+03   -0.62277E-04   -0.26079E-05  8490   0.449E-02    0.590E-03
DAV:  17    -0.609051592061E+03   -0.97422E-04   -0.27503E-05  8475   0.508E-02    0.439E-03
DAV:  18    -0.609051648724E+03   -0.56663E-04   -0.16481E-05  8280   0.407E-02    0.370E-03
DAV:  19    -0.609051762227E+03   -0.11350E-03   -0.40000E-05  8310   0.437E-02    0.393E-03
DAV:  20    -0.609051810867E+03   -0.48640E-04   -0.15684E-05  8115   0.420E-02    0.432E-03
DAV:  21    -0.609051847439E+03   -0.36572E-04   -0.11733E-05  7875   0.360E-02    0.331E-03
DAV:  22    -0.609051875772E+03   -0.28333E-04   -0.87107E-06  7770   0.380E-02    0.290E-03
DAV:  23    -0.609051928876E+03   -0.53104E-04   -0.14670E-05  7935   0.302E-02    0.421E-03
DAV:  24    -0.609051947706E+03   -0.18831E-04   -0.69906E-06  7815   0.359E-02    0.313E-03
DAV:  25    -0.609051959487E+03   -0.11781E-04   -0.65952E-06  7860   0.278E-02
   1 F= -.60905196E+03 E0= -.60902305E+03  d E =-.578254E-01

  FREE ENERGIE OF THE ION-ELECTRON SYSTEM (eV)
  ---------------------------------------------------
  free  energy   TOTEN  =      -609.05195949 eV

  energy  without entropy=     -608.99413410  energy(sigma->0) =     -609.02304679

 dipolmoment           0.000000      0.000000      0.027016 electrons x Angstroem

 POSITION                                       TOTAL-FORCE (eV/Angst)
 -----------------------------------------------------------------------------------
     -0.17462      6.34130     17.22351        -0.017186     -0.012791      0.032824
      2.78718      7.73195     17.44626        -0.010187      0.019409      0.013497
      1.23323      4.32528     18.29847         0.028113      0.000520     -0.043603
      4.25079      4.69466     18.72755         0.014731      0.019466     -0.043501
      0.76705      4.40034     21.04898        -0.015184      0.016360      0.005794
      4.28584      7.62699     21.02625        -0.003316      0.000263     -0.005963
      0.44922      1.58321     21.15725         0.007139      0.006188     -0.015301
      3.65442      1.87083     21.19084        -0.045970     -0.048117      0.000149
      3.81792      4.77448     21.32937        -0.027290     -0.027965      0.000778
     -0.12357      5.68117     19.22196         0.021570     -0.005883      0.018902
      3.10253      8.73256     19.22478        -0.001172     -0.032692     -0.012551
      2.76642      3.51270     19.70054         0.022072     -0.004623      0.055573
      1.81199      2.69921     19.75370        -0.006259     -0.013771      0.011457
     -0.87612      5.88603     20.19968        -0.004282      0.004442      0.040551
      5.05100      0.44591     20.17356         0.010180      0.034727      0.039471
      1.99427      5.70341     22.27469         0.023715      0.002307      0.020736
     -0.57434      8.80886     22.17867        -0.016996     -0.015259      0.005919
      2.24443      0.54234     22.22022         0.014600      0.015032      0.017354
      2.86304      6.60245     22.35280        -0.008569      0.006448     -0.002164
     -0.44559      3.18240     22.40864         0.215861     -0.024797     -0.089740
      4.62704      3.18096     22.63403        -0.227116      0.018389      0.087073
     -1.24034      7.50108      7.62357        -0.007944      0.009954      0.004881
      3.88559      1.18174      7.90124        -0.016467     -0.007036     -0.007657
      0.72728      3.95263      7.62209        -0.003083      0.011001     -0.001500
      3.66593      1.60502     18.21176         0.009914      0.012977     -0.027599
      0.54147      0.99272     18.27032        -0.020911     -0.007129     -0.003617
      1.17889      7.62984     20.59489        -0.012122      0.011535     -0.009868
     -0.54806      6.18603     22.92649         0.016256      0.038005     -0.000732
      4.88453      0.10778     22.92074        -0.017350     -0.035821     -0.011466
      2.08732      3.12819     23.18881         0.013684      0.006979      0.003122
      3.93501      3.87189     11.73122         0.018056      0.001790     -0.015907
      1.24076      4.20375     11.93108         0.006494      0.005067      0.029319
      4.05814      1.35160     12.12277        -0.027578     -0.008132     -0.013969
      4.71283      7.08748     12.16030         0.003186     -0.001699     -0.003999
      0.76251      6.53459     12.45344        -0.013736      0.017896     -0.067321
      0.02062      0.41559     12.80491         0.037546     -0.033142     -0.020593
     -0.51289      2.76790     13.28088        -0.002178     -0.021131      0.040730
      2.94790      5.62337     13.37187        -0.006831      0.007513     -0.028972
      0.37111      8.85588     13.61628         0.006248      0.002728      0.016948
      3.55711      3.32400     14.20307        -0.033890     -0.014476      0.015793
      1.21621      4.18473     14.50493        -0.003621      0.005340      0.004068
      1.01614      6.69282     14.86464         0.057360      0.031261     -0.003131
      0.77044      1.23384      8.71917        -0.004538      0.014085      0.037839
      2.39013      2.61638     10.25865         0.012204     -0.044202     -0.009155
     -0.39601      2.59444     10.74629        -0.033690     -0.055155      0.005432
      2.76693      5.90281     10.84869        -0.007062      0.006914      0.008216
      1.83976      2.08902     12.86760         0.013143     -0.019922     -0.039424
      2.55658      8.03185     12.98718         0.010370      0.012192     -0.001389
     -0.92479      5.12216     13.63987         0.040964      0.010310      0.025364
      1.63896      1.88282     15.43261        -0.063711     -0.018400      0.028648
      0.54445      8.71458     16.31770         0.055379      0.021064     -0.147967
      1.88971      6.97840      8.34885        -0.028317     -0.016282      0.059039
      3.85821      4.39589      8.60292         0.025658      0.046130      0.061123
     -0.27389      5.61193     10.19924        -0.035713      0.071233     -0.005855
      3.46320      8.75454     10.28415        -0.000311      0.005362      0.016148
      0.28474      8.75297     10.77706        -0.009136     -0.018682      0.045106
      4.63009      7.60189     14.99413         0.003680      0.018111     -0.076756
      4.58967      0.89923     15.02527         0.005751      0.001632     -0.030456
      3.02421      5.27901     16.11255         0.069732     -0.034165      0.011047
      5.54144      3.45586     16.19829        -0.031887      0.008641     -0.022745
 -----------------------------------------------------------------------------------
    total drift:                               -0.005703      0.015770      0.035234
```

The whole job in r²SCAN+rVV10, with the crystal's run, took 139 minutes on a machine with 60 CPU cores. For each point the relaxation's driver returned the following. Its force is the largest on a free atom, after the crystal's are taken off.

| Point | Energy (eV) | Work added back (eV) | Largest force (eV/Å) | Surface energy (J/m²) | Expected further fall (J/m²) | Electronic cycles |
| --- | --- | --- | --- | --- | --- | --- |
| 1 | −608.9914 | −0.0294 | 0.130 | 0.3709 | 0.0050 | 5 |
| 2 | −609.0230 | −0.0340 | 0.055 | 0.3658 | 0.0008 | 25 |

At the lowest point, γ = (E_slab + W − N e_crystal)/2A = (−609.0230 + (−0.0340) − 60 × (−10.19460))/(2 × 57.35) = 0.02283 eV/Å², or 0.366 J/m². PET-MAD gave 0.382. The largest force on a held atom is 0.16 eV/Å. The relaxation ends here, since a further step is expected to gain under 0.004 J/m².

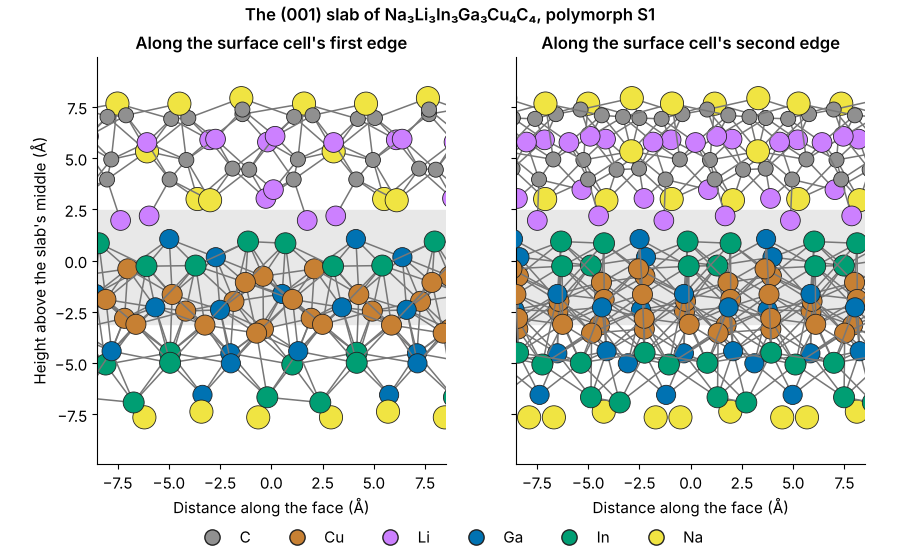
The (001) slab at its lowest point in DFT, seen edge on from two directions, with vacuum above and below. The grey band spans the atoms that were held where the crystal has them.

To test the thickness, the same cut is relaxed in PET-MAD with more repeats and a deeper skin of free atoms, in the cut's own symmetry. It returned:

| Atoms | Thickness (Å) | Energy (eV) | Crystal's energy per atom (eV) | γ (J/m²) |
| --- | --- | --- | --- | --- |
| 60 | 15.71 | −263.2422 | −4.432922 | 0.3818 |
| 120 | 33.19 | −529.2396 | −4.432922 | 0.3787 |
| 180 | 50.68 | −795.2403 | −4.432922 | 0.3752 |

To test the mesh, the first point is run again on 7×5×1, with the crystal on 7×5×3. The crystal's energy and then the slab's:

```
  FREE ENERGIE OF THE ION-ELECTRON SYSTEM (eV)
  ---------------------------------------------------
  free  energy   TOTEN  =      -611.69112516 eV

  energy  without entropy=     -611.64225476  energy(sigma->0) =     -611.66668996

  FREE ENERGIE OF THE ION-ELECTRON SYSTEM (eV)
  ---------------------------------------------------
  free  energy   TOTEN  =      -609.02207718 eV

  energy  without entropy=     -608.97228606  energy(sigma->0) =     -608.99718162
```

With −0.0243 eV of work added back, they give 0.3695 J/m² against 0.3709, a change of −0.0014.

Once relaxed it has Na and C outermost on top and Na below. The atom that moved most is Na 23, by 0.45 Å. The atoms are numbered in the order of VASP's output. In the table x and y lie in the face and z is the height above the slab's middle, all in Å. The move is from the atom's place in the crystal, and a positive outward move is away from the middle. Neighbours are counted out to the bonds' cutoffs.

| Atom | x | y | z | Move | Outward | Neighbours in the crystal, as cut and relaxed |
| --- | --- | --- | --- | --- | --- | --- |
| Li 1 | −0.175 | 6.341 | 1.958 | held |  | 1, 1, 1 |
| Li 2 | 2.787 | 7.732 | 2.180 | held |  | 1, 1, 1 |
| Li 3 | 1.233 | 4.325 | 3.032 | 0.066 | +0.057 | 3, 3, 3 |
| Li 4 | 4.251 | 4.695 | 3.462 | 0.074 | +0.057 | 3, 3, 3 |
| Li 5 | 0.767 | 4.400 | 5.783 | 0.081 | +0.078 | 6, 6, 6 |
| Li 6 | 4.286 | 7.627 | 5.760 | 0.012 | +0.008 | 5, 5, 5 |
| Li 7 | 0.449 | 1.583 | 5.891 | 0.048 | +0.024 | 5, 5, 5 |
| Li 8 | 3.654 | 1.871 | 5.925 | 0.047 | +0.006 | 5, 5, 5 |
| Li 9 | 3.818 | 4.774 | 6.063 | 0.084 | +0.082 | 5, 5, 5 |
| C 10 | −0.124 | 5.681 | 3.956 | 0.042 | −0.016 | 6, 6, 6 |
| C 11 | 3.103 | 8.733 | 3.959 | 0.027 | −0.025 | 6, 6, 6 |
| C 12 | 2.766 | 3.513 | 4.435 | 0.030 | −0.004 | 7, 7, 7 |
| C 13 | 1.812 | 2.699 | 4.488 | 0.050 | −0.024 | 7, 7, 7 |
| C 14 | −0.876 | 5.886 | 4.934 | 0.014 | +0.011 | 7, 7, 7 |
| C 15 | 5.051 | 0.446 | 4.908 | 0.054 | −0.045 | 8, 8, 8 |
| C 16 | 1.994 | 5.703 | 7.009 | 0.044 | +0.029 | 7, 6, 6 |
| C 17 | −0.574 | 8.809 | 6.913 | 0.083 | −0.079 | 7, 6, 6 |
| C 18 | 2.244 | 0.542 | 6.954 | 0.098 | −0.097 | 7, 6, 6 |
| C 19 | 2.863 | 6.602 | 7.087 | 0.020 | +0.012 | 7, 6, 6 |
| C 20 | −0.446 | 3.182 | 7.143 | 0.072 | +0.060 | 6, 5, 5 |
| C 21 | 4.627 | 3.181 | 7.368 | 0.064 | +0.051 | 5, 4, 4 |
| Na 22 | −1.240 | 7.501 | −7.642 | 0.290 | −0.214 | 2, 0, 0 |
| Na 23 | 3.886 | 1.182 | −7.365 | 0.446 | −0.445 | 2, 0, 0 |
| Na 24 | 0.727 | 3.953 | −7.644 | 0.219 | −0.076 | 2, 0, 0 |
| Na 25 | 3.666 | 1.605 | 2.946 | 0.049 | +0.049 | 4, 4, 4 |
| Na 26 | 0.541 | 0.993 | 3.004 | 0.076 | +0.070 | 3, 3, 3 |
| Na 27 | 1.179 | 7.630 | 5.329 | 0.045 | +0.041 | 8, 8, 8 |
| Na 28 | −0.548 | 6.186 | 7.660 | 0.099 | +0.049 | 5, 5, 5 |
| Na 29 | 4.885 | 0.108 | 7.655 | 0.070 | −0.052 | 4, 4, 4 |
| Na 30 | 2.087 | 3.128 | 7.923 | 0.084 | +0.067 | 4, 4, 4 |
| Cu 31 | 3.935 | 3.872 | −3.535 | 0.041 | −0.003 | 12, 12, 12 |
| Cu 32 | 1.241 | 4.204 | −3.335 | 0.007 | −0.006 | 11, 11, 11 |
| Cu 33 | 4.058 | 1.352 | −3.143 | 0.023 | +0.020 | 12, 12, 12 |
| Cu 34 | 4.713 | 7.087 | −3.106 | 0.022 | +0.013 | 11, 11, 11 |
| Cu 35 | 0.763 | 6.535 | −2.813 | held |  | 11, 11, 11 |
| Cu 36 | 0.021 | 0.416 | −2.461 | held |  | 11, 11, 11 |
| Cu 37 | −0.513 | 2.768 | −1.985 | held |  | 12, 12, 12 |
| Cu 38 | 2.948 | 5.623 | −1.894 | held |  | 12, 12, 12 |
| Cu 39 | 0.371 | 8.856 | −1.650 | held |  | 12, 12, 12 |
| Cu 40 | 3.557 | 3.324 | −1.063 | held |  | 11, 11, 11 |
| Cu 41 | 1.216 | 4.185 | −0.761 | held |  | 11, 11, 11 |
| Cu 42 | 1.016 | 6.693 | −0.401 | held |  | 9, 9, 9 |
| Ga 43 | 0.770 | 1.234 | −6.547 | 0.040 | −0.033 | 4, 4, 4 |
| Ga 44 | 2.390 | 2.616 | −5.007 | 0.078 | 0.000 | 8, 8, 8 |
| Ga 45 | −0.396 | 2.594 | −4.520 | 0.023 | −0.007 | 11, 11, 11 |
| Ga 46 | 2.767 | 5.903 | −4.417 | 0.033 | +0.022 | 11, 11, 11 |
| Ga 47 | 1.840 | 2.089 | −2.398 | held |  | 12, 12, 12 |
| Ga 48 | 2.557 | 8.032 | −2.279 | held |  | 12, 12, 12 |
| Ga 49 | −0.925 | 5.122 | −1.626 | held |  | 13, 13, 13 |
| Ga 50 | 1.639 | 1.883 | 0.167 | held |  | 9, 9, 9 |
| Ga 51 | 0.544 | 8.715 | 1.052 | held |  | 5, 5, 5 |
| In 52 | 1.890 | 6.978 | −6.917 | 0.189 | +0.158 | 5, 5, 5 |
| In 53 | 3.858 | 4.396 | −6.663 | 0.216 | +0.177 | 6, 6, 6 |
| In 54 | −0.274 | 5.612 | −5.067 | 0.037 | +0.006 | 11, 11, 11 |
| In 55 | 3.463 | 8.755 | −4.982 | 0.070 | −0.025 | 10, 10, 10 |
| In 56 | 0.285 | 8.753 | −4.489 | 0.019 | −0.005 | 13, 13, 13 |
| In 57 | 4.630 | 7.602 | −0.272 | held |  | 10, 10, 10 |
| In 58 | 4.590 | 0.899 | −0.241 | held |  | 11, 11, 11 |
| In 59 | 3.024 | 5.279 | 0.847 | held |  | 7, 7, 7 |
| In 60 | 5.541 | 3.456 | 0.932 | held |  | 7, 7, 7 |

These are the cut slab's bonds that have an atom within 2 Å of the outermost ones, with the same pairs of atoms after relaxing.

| Bond | Count | Mean and range as cut (Å) | Relaxed (Å) |
| --- | --- | --- | --- |
| C–C | 3 | 1.252 (1.25) | 1.252 (1.25) |
| Cu–In | 1 | 2.982 (2.98) | 3.173 (3.17) |
| Ga–Ga | 2 | 2.659 (2.59 to 2.72) | 2.667 (2.63 to 2.71) |
| Ga–In | 6 | 2.909 (2.77 to 3.25) | 2.974 (2.81 to 3.47) |
| In–In | 5 | 3.124 (2.89 to 3.49) | 3.168 (2.96 to 3.41) |
| Li–C | 17 | 2.265 (2.19 to 2.44) | 2.260 (2.17 to 2.48) |
| Na–C | 17 | 2.748 (2.62 to 3.02) | 2.746 (2.60 to 3.05) |

The surface stress f is the face's pull on the crystal along it. VASP printed these stresses for the slab's lowest point and then for the crystal, where a negative one is tension. x and y are those of the coordinates above, in which the surface cell's edges are (6.302, 0.000) and (−1.883, 9.100) Å.

```
  Direction    XX          YY          ZZ          XY          YZ          ZX
  in kB      -5.02187    -5.23652    -3.36976    -0.99286    -0.31159     0.31068

  Direction    XX          YY          ZZ          XY          YZ          ZX
  in kB      -4.07767    -4.17068    -8.12814    -0.01172     0.06097    -0.15330
```

With the slab's cell of 1751.0 Å³, and the 1002.6 Å³ that its atoms fill in the crystal, f = −0.01 (σ_slab V_slab − σ_crystal V_crystal)/2A in N/m. So f_xx = −0.01 × (−5.022 × 1751.0 − (−4.078) × 1002.6)/(2 × 57.35) = 0.41 N/m, and likewise f_yy = 0.43 and f_xy = 0.15. Its principal values are 0.27 and 0.57 N/m. A positive value means that the face would shrink, and each is the mean of the slab's two sides.

At point 1, one step from the lowest, the slab's stress was:

```
  Direction    XX          YY          ZZ          XY          YZ          ZX
  in kB      -4.16894    -4.20018    -1.74368    -1.29337    -0.14387     0.15960
```

That step changes a principal value by at most 0.19 N/m.

At the starting geometry the slab's stress and the crystal's on the finer mesh were:

```
  Direction    XX          YY          ZZ          XY          YZ          ZX
  in kB      -4.20790    -3.45658    -1.48689    -0.69201    -0.15981     0.30263

  Direction    XX          YY          ZZ          XY          YZ          ZX
  in kB      -4.10303    -3.24858    -7.75508     1.28134    -0.00379     0.10861
```

There f_xx, f_yy and f_xy are 0.28, 0.28 and 0.20 N/m on the usual mesh, and 0.28, 0.24 and 0.22 on the finer. The largest change of a principal value is 0.04 N/m.

The error bar of this face's principal stresses, in N/m, is 0.190 for the last step and 0.037 for the mesh, which combine as √(0.190² + 0.037²) = 0.194. It leaves out the thickness and the held atoms.

By Tersoff and Hamann's rule, an STM's current follows the density of the states between the Fermi level and the bias, at the tip. The tip is set to follow the density that those states have on average 2.5 Å above the outermost atom, or 8 times their largest near 5 Å if that is more. From VASP's partial densities the program returned:

| States | Window on the slab's zero (eV) | Levels in it | Density followed (e/Å³) | Lowest and highest tip (Å) | Corrugation (Å) |
| --- | --- | --- | --- | --- | --- |
| filled | 0.63 to 1.13 | 38 | 3.06e−07 | 1.04 and 2.09 | at least 1.05 |

The tip is kept between −2.0 and 5 Å. An image that rests on few levels depends on the k-mesh.

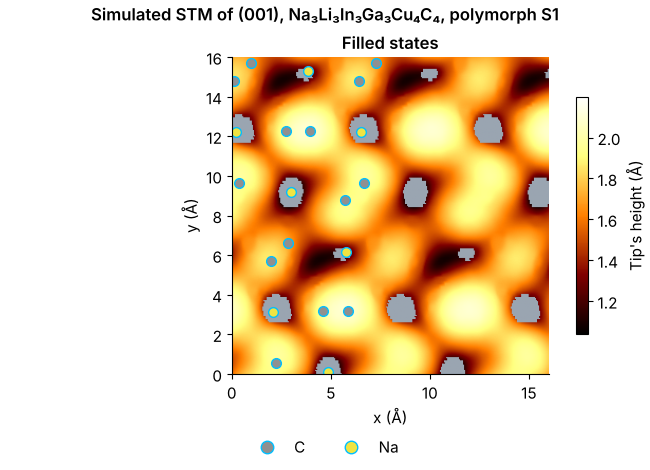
The (001) slab's upper side in a simulated constant-current STM, from its filled states within 0.5 eV of the Fermi level. Heights are from the outermost atom, and the atoms within 1.2 Å of that are marked in the left half. In the grey areas the tip came within 1.5 Å of an atom, or within 0.15 Å of its lowest allowed height, before it reached that current, and gaps of under about 1 Å between such areas are grey too.

## What the slabs give

| Face | DFT (J/m²) | PET-MAD (J/m²) | Ratio | 2γ in DFT (meV/Å²) |
| --- | --- | --- | --- | --- |
| (001) | 0.366 | 0.382 | 0.96 | 45.7 |

The errors of (001) in J/m² are 0.001 for further relaxation, 0.007 for the thickness and 0.001 for the mesh, which combine as √(0.001² + 0.007² + 0.001²) = 0.007. The error bars cover further relaxation, the thickness and the mesh. They don't cover the functional's own error.

The least work that parts the crystal along (001) is that of making two faces, 2γ = 0.732 J/m². A real crack takes more.

## Result

The one face calculated in r²SCAN+rVV10, (001), has 0.37 ± 0.01 J/m², with Na and C outermost on top and Na below. Its cut breaks 6 Na–C bonds in each surface cell. Making two such faces takes 2γ = 0.73 J/m², or 46 meV/Å². PET-MAD gives 0.38 for it. The error bars cover further relaxation, the thickness and the mesh. They don't cover the functional's own error. In PET-MAD the 12 faces run from 0.38 to 0.91 J/m².

By PET-MAD's energies the equilibrium crystal has the most area on (001) (48% of its area), (1 0 −1) (13%) and (1 −2 0) (12%), with a mean of 0.62 J/m².

## Limits

The faces are clean, in vacuum and at 0 K, and have the crystal's own composition. A rearrangement that one shake missed, a reconstruction in a larger cell, another termination or adsorbed molecules could lower them. The two sides of (001) differ, so its energy is their mean. In PET-MAD an atom moves over 2 Å on (010), (100) and (1 −1 0), which may be a reaction. DFT didn't check that, and the ranking depends on it.
